# The vibrations of TaTlRuO5

The nominal charges in TaTlRuO5 are Ta +5, Tl +1, Ru +4 and O -2. These are the harmonic vibrations of its low states, in a learned interatomic potential.

## S1, at 0.0 meV/atom

Harmonic phonons, in a supercell of 64 atoms: the mean frequency is 10.55 THz and the highest 28.18 THz.
At Γ, in THz: 0.00 0.00 0.00 1.09 1.57 1.71 1.85 1.94 2.20 2.98 3.49 4.35 4.57 5.20 5.31 5.79 6.04 6.09 6.78 7.85 8.18 8.81 9.18 10.17 10.91 11.50 12.04 12.18 13.20 13.20 14.06 14.20 14.55 14.78 15.27 15.42 15.68 15.88 16.73 16.82 16.97 17.55 18.67 19.01 19.48 22.01 26.15 28.17
This small supercell only interpolates most wave vectors, so imaginary modes in it are weak evidence of instability. They came out at q = (0, 0.5, 0), 1.05i THz; q = (0, 0.333, 0), 0.74i THz; q = (0, 0.333, 0.333), 0.59i THz.
On the mesh, 0.3% of the modes came out below 0.3i THz. Imaginary modes count as real in what follows.
The zero-point energy is 65.5 meV/atom. The vibrational free energy is 27.1 meV/atom at 300 K and -207.1 at 900 K, with entropies of 2.85 and 5.78 k per atom.

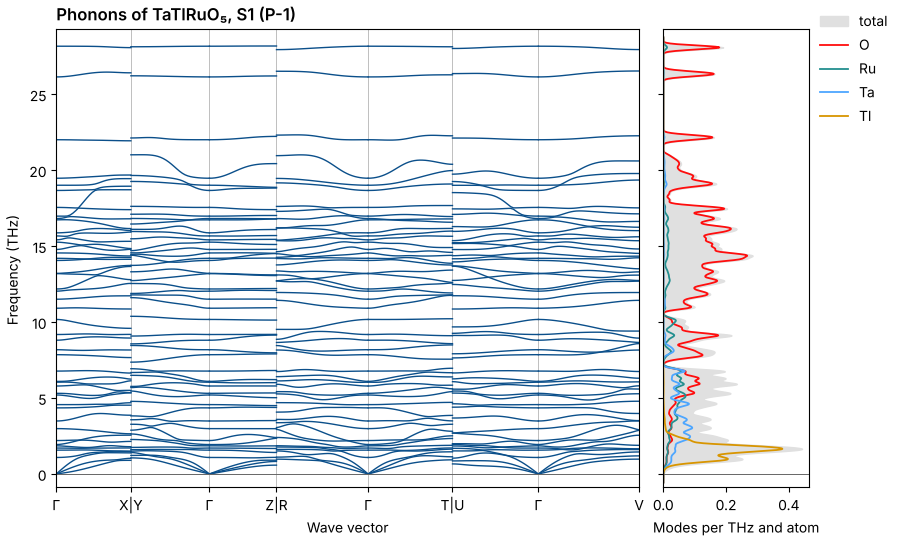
The phonon dispersion of S1, the lowest state, and its density of states by element, from finite displacements in a supercell of 1024 atoms in the learned potential, with no splitting of longitudinal and transverse optical modes at Γ. No branch is imaginary. The search's smaller supercell had given 1.05i THz at q = (0, 0.5, 0), which this one doesn't bear out. The top tenth of the frequency range, which ends near 28.2 THz, is 96% O by kinetic energy, and the lowest 15% of the modes are 76% Tl.

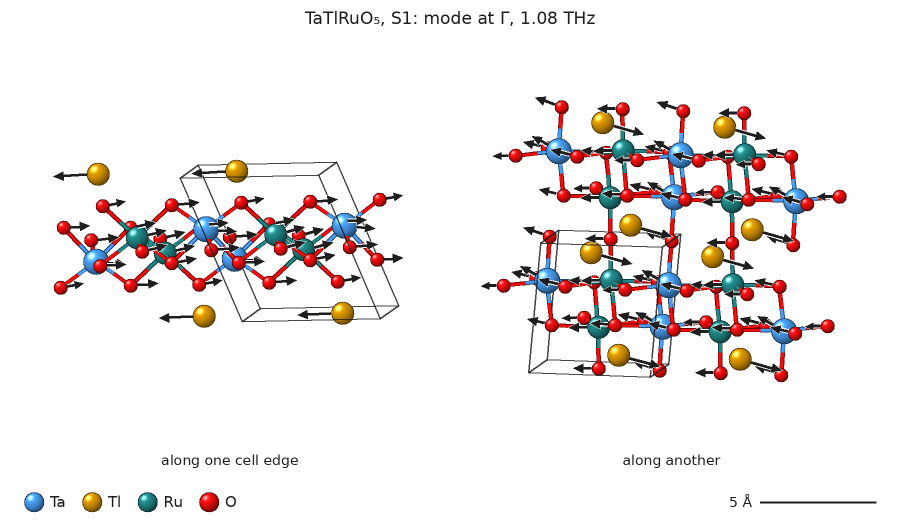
The lowest optical mode at Γ, in S1: 1.08 THz (36 cm⁻¹). By kinetic energy it is 63% Tl, 18% Ta and 10% Ru. The arrows give the atoms' displacements, much enlarged and seen along two edges of the cell. Those under 15% of the largest are left out.

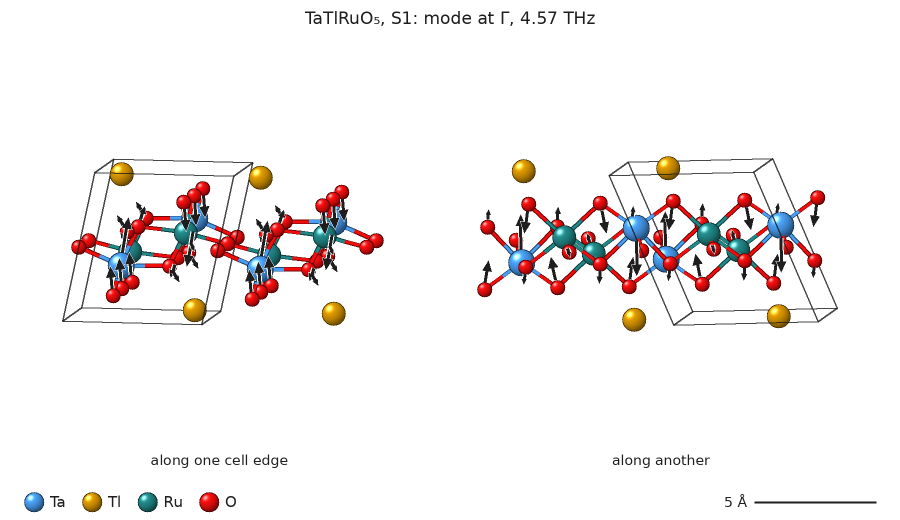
The mode at Γ in which Ta carries most of the motion, in S1: 4.57 THz (152 cm⁻¹). By kinetic energy it is 86% Ta. The arrows give the atoms' displacements, much enlarged and seen along two edges of the cell. Those under 15% of the largest are left out.

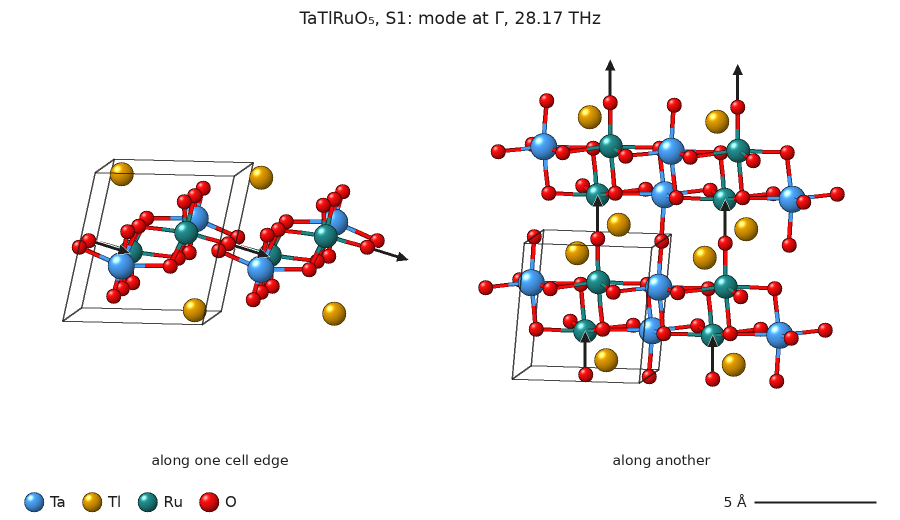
The highest mode at Γ, in S1: 28.17 THz (940 cm⁻¹). By kinetic energy it is 93% O. The arrows give the atoms' displacements, much enlarged and seen along two edges of the cell. Those under 15% of the largest are left out.

## S3, at +5.5 meV/atom

Harmonic phonons, in a supercell of 128 atoms: the mean frequency is 10.64 THz and the highest 28.62 THz.
This small supercell only interpolates most wave vectors, so imaginary modes in it are weak evidence of instability. They came out at q = (0, 0.5, 0), 0.52i THz (its cell is too large to follow); q = (0, 0, 0.5), 0.51i THz (its cell is too large to follow).
On the mesh, 0.1% of the modes came out below 0.3i THz. Imaginary modes count as real in what follows.
The zero-point energy is 66.0 meV/atom. The vibrational free energy is 28.7 meV/atom at 300 K and -202.4 at 900 K, with entropies of 2.80 and 5.72 k per atom.

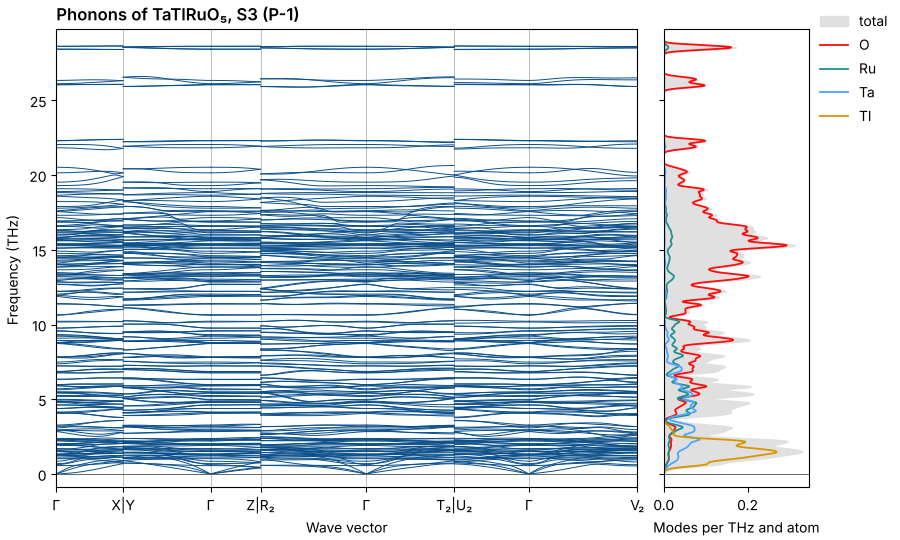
The phonon dispersion of S3, at +5.5 meV/atom, and its density of states by element, from finite displacements in a supercell of 1024 atoms in the learned potential, with no splitting of longitudinal and transverse optical modes at Γ. No branch is imaginary. The search's smaller supercell had given 0.52i THz at q = (0, 0.5, 0), which this one doesn't bear out. The top tenth of the frequency range, which ends near 28.7 THz, is 96% O by kinetic energy, and the lowest 15% of the modes are 74% Tl and 16% Ta.

## S9, at +8.9 meV/atom

Harmonic phonons, in a supercell of 128 atoms: the mean frequency is 10.56 THz and the highest 23.25 THz.
This small supercell only interpolates most wave vectors, so imaginary modes in it are weak evidence of instability. They came out at q = (0, 0.5, 0), 0.39i THz.
The zero-point energy is 65.5 meV/atom. The vibrational free energy is 33.5 meV/atom at 300 K and -186.1 at 900 K, with entropies of 2.56 and 5.50 k per atom.

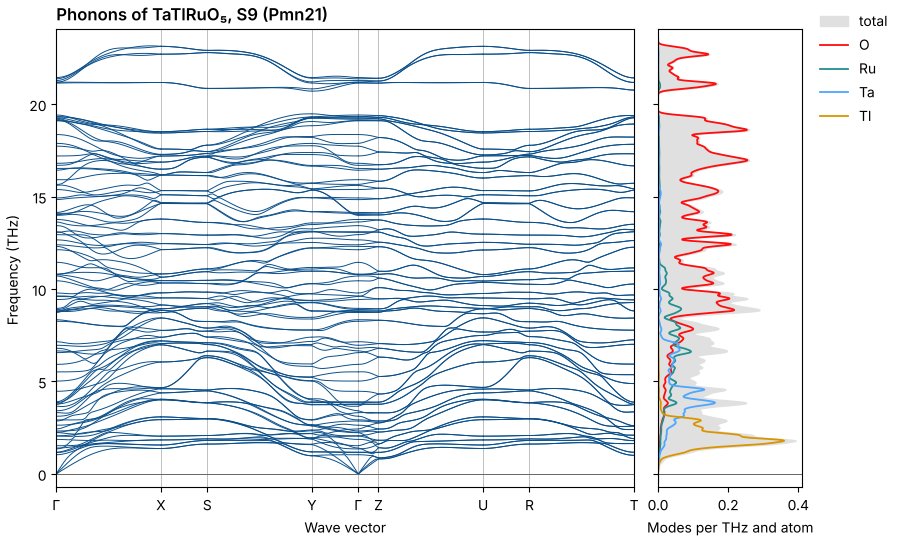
The phonon dispersion of S9, at +8.9 meV/atom, and its density of states by element, from finite displacements in a supercell of 1536 atoms in the learned potential, with no splitting of longitudinal and transverse optical modes at Γ. No branch is imaginary. The search's smaller supercell had given 0.39i THz at q = (0, 0.5, 0), which this one doesn't bear out. The top tenth of the frequency range, which ends near 23.2 THz, is 97% O by kinetic energy, and the lowest 15% of the modes are 79% Tl.
